# Isotope shifts of the vibrations: Ba3Sr2PbSe6O18, polymorph F1

The nominal charges in Ba3Sr2PbSe6O18 are Ba +2, Sr +2, Pb +2, Se +4 and O -2.

## Ordering F1-1 (P1)

It stands for 42% of the polymorph at 300 K. Its modes are its own, so what follows isn't averaged with other orderings.

The modes are from r²SCAN+rVV10, in our DFT code. The log of the vibrations tells of the occupations.

Changing an isotope changes the masses and leaves the force constants alone, so the shifts show which atoms each line belongs to. The dynamical matrix was built again from the force constants that were calculated for the vibrations at Γ, with each of the elements below in turn given another mass, and modes were paired by the overlap of their eigenvectors. A star marks a pair whose squared overlap is under 0.7, where the new mass mixes neighbouring modes and the shift means little. The masses are physical constants.

| Element | Usual mass (amu) | Substituted mass (amu) |
| --- | --- | --- |
| O | 15.999 | 17.999 |
| Se | 78.971 | 81.917 |
| Sr | 87.620 | 85.909 |
| Ba | 137.327 | 133.905 |

| cm⁻¹ | Symmetry | O's share (%), and shift with ¹⁸O (cm⁻¹) | Se's share (%), and shift with ⁸²Se (cm⁻¹) | Sr's share (%), and shift with ⁸⁶Sr (cm⁻¹) | Ba's share (%), and shift with ¹³⁴Ba (cm⁻¹) |
| --- | --- | --- | --- | --- | --- |
| 19.6 | A | 57, -0.66 | 21, -0.07 | 12, 0.02 | 3, 0.01 |
| 41.2 | A | 17, -0.43 | 12, -0.09 | 4, 0.01 | 14, 0.07 |
| 45.2 | A | 30, -0.84 | 17, -0.14 | 22, 0.10 | 13, 0.07 |
| 49.9 | A | 5, -0.16 | 5, -0.05 | 4, 0.02 | 1, 0.01 |
| 56.1 | A | 6, -0.20 | 7, -0.07 | 4, 0.02 | 14, 0.10 |
| 56.7 | A | 9, -0.33 | 11, -0.12 | 7, 0.04 | 15, 0.10 |
| 59.9 | A | 13, -0.47 | 15, -0.17 | 12, 0.07 | 26, 0.19 |
| 62.9 | A | 23, -0.95 | 26, -0.31 | 8, 0.05 | 41, 0.32 |
| 64.9 | A | 11, -0.47 | 15, -0.18 | 6, 0.04 | 22, 0.18 |
| 66.5 | A | 24, -0.96 | 24, -0.30 | 19, 0.12 | 18, 0.15 |
| 68.7 | A | 13, -0.57 | 21, -0.26 | 1, 0.01 | 51, 0.44 |
| 71.4 | A | 22, -0.96 | 15, -0.20 | 30, 0.21 | 21, 0.19 |
| 72.9 | A | 22, -1.00 | 31, -0.42 | 10, 0.07 | 15, 0.14 |
| 73.2 | A | 23, -1.05 | 34, -0.47 | 7, 0.05 | 35, 0.32 |
| 74.4 | A | 12, -0.53 | 18, -0.25 | 5, 0.04 | 52, 0.48 |
| 75.0 | A | 17, -0.82 | 36, -0.50 | 6, 0.04 | 40, 0.37 |
| 76.8 | A | 11, -0.54 | 18, -0.25 | 1, 0.01 | 63, 0.60 |
| 77.6 | A | 18, -0.82 | 33, -0.47 | 7, 0.05 | 42, 0.42 |
| 79.8 | A | 18, -0.89 | 29, -0.43 | 14, 0.11 | 37, 0.38 |
| 82.0 | A | 14, -0.75 | 19, -0.29 | 22, 0.18 | 42, 0.43 |
| 83.2 | A | 25, -1.25 | 40, -0.62 | 17, 0.13 | 17, 0.18 |
| 84.1 | A | 17, -0.91 | 23, -0.35 | 32, 0.27 | 22, 0.22 |
| 85.4 | A | 20, -1.05 | 25, -0.40 | 30, 0.25 | 21, 0.22 |
| 87.1 | A | 16, -0.90 | 33, -0.54 | 9, 0.08 | 39, 0.41 |
| 87.6 | A | 18, -0.96 | 23, -0.38 | 33, 0.28 | 24, 0.27 |
| 89.8 | A | 13, -0.74 | 26, -0.44 | 18, 0.16 | 38, 0.43 |
| 92.5 | A | 13, -0.78 | 24, -0.42 | 24, 0.22 | 35, 0.40 |
| 94.1 | A | 24, -1.40 | 43, -0.74 | 5, 0.05 | 26, 0.31 |
| 95.7 | A | 17, -0.98 | 29, -0.51 | 14, 0.13 | 39, 0.47 |
| 96.6 | A | 27, -1.57 | 53, -0.93 | 6, 0.05 | 14, 0.16 |
| 97.8 | A | 20, -1.18 | 32, -0.57 | 24, 0.23 | 16, 0.21 |
| 102.6 | A | 17, -1.05 | 31, -0.59 | 33, 0.33 | 17, 0.22 |
| 103.5 | A | 32, -2.07 | 32, -0.61 | 8, 0.08 | 27, 0.35 |
| 104.8 | A | 28, -1.78 | 42, -0.81 | 7, 0.07 | 23, 0.30 |
| 105.3 | A | 36, -2.26 | 34, -0.68 | 7, 0.07 | 23, 0.30 |
| 105.6 | A | 22, -1.39 | 38, -0.72 | 12, 0.13 | 23, 0.32 |
| 111.5 | A | 14, -0.89* | 30, -0.62 | 20, 0.18 | 34, 0.42 |
| 111.7 | A | 33, -2.30 | 34, -0.72 | 10, 0.11 | 21, 0.29 |
| 111.9 | A | 21, -1.56* | 17, -0.37 | 24, 0.29 | 36, 0.56 |
| 113.3 | A | 21, -1.49 | 32, -0.70 | 11, 0.13 | 35, 0.51 |
| 113.4 | A | 29, -2.06 | 28, -0.66 | 16, 0.18 | 23, 0.31 |
| 114.4 | A | 25, -1.75 | 50, -1.00 | 10, 0.12 | 14, 0.22 |
| 115.2 | A | 25, -1.73 | 38, -0.71 | 11, 0.13 | 23, 0.36 |
| 115.9 | A | 22, -1.56 | 28, -0.58 | 12, 0.15 | 37, 0.55 |
| 118.0 | A | 25, -1.79 | 31, -0.67 | 3, 0.04 | 40, 0.61 |
| 120.6 | A | 26, -1.96 | 44, -0.97 | 3, 0.04 | 26, 0.40 |
| 122.5 | A | 26, -1.88 | 27, -0.59* | 16, 0.19 | 30, 0.47 |
| 122.7 | A | 20, -1.51 | 34, -0.79* | 17, 0.20 | 29, 0.45 |
| 124.9 | A | 25, -1.92 | 42, -0.97 | 11, 0.13 | 22, 0.36 |
| 128.5 | A | 34, -2.68 | 40, -0.92 | 7, 0.09 | 19, 0.31 |
| 130.3 | A | 30, -2.41 | 38, -0.91 | 12, 0.15 | 20, 0.33 |
| 133.0 | A | 23, -2.13 | 31, -0.81 | 8, 0.11 | 36, 0.54 |
| 133.9 | A | 25, -2.11 | 39, -0.96 | 15, 0.19 | 19, 0.32 |
| 134.5 | A | 30, -2.38 | 57, -1.38 | 2, 0.03 | 10, 0.21 |
| 135.7 | A | 30, -2.41 | 44, -1.10 | 11, 0.15 | 14, 0.24 |
| 136.0 | A | 26, -2.07 | 43, -1.09 | 8, 0.10 | 21, 0.40 |
| 138.4 | A | 34, -2.95 | 55, -1.39 | 3, 0.03 | 8, 0.15 |
| 138.6 | A | 26, -2.19 | 57, -1.43 | 8, 0.11 | 8, 0.15 |
| 139.9 | A | 56, -4.69 | 34, -0.87 | 6, 0.08 | 4, 0.08 |
| 142.3 | A | 29, -2.45 | 49, -1.26 | 13, 0.18 | 8, 0.15 |
| 142.8 | A | 27, -2.44 | 41, -1.08 | 11, 0.14 | 21, 0.36 |
| 143.9 | A | 32, -2.74 | 38, -1.00 | 11, 0.16 | 15, 0.28 |
| 144.7 | A | 30, -2.70 | 42, -1.11 | 4, 0.06 | 23, 0.43 |
| 145.5 | A | 23, -2.18 | 25, -0.67 | 34, 0.50 | 16, 0.31 |
| 147.5 | A | 29, -2.72 | 37, -0.99 | 19, 0.28 | 15, 0.28 |
| 149.3 | A | 25, -2.35 | 35, -0.94 | 33, 0.50 | 5, 0.11 |
| 151.2 | A | 32, -3.07 | 24, -0.64 | 36, 0.54 | 7, 0.14 |
| 151.6 | A | 27, -2.53 | 60, -1.65 | 6, 0.06 | 7, 0.11 |
| 152.1 | A | 22, -2.12 | 33, -0.91 | 33, 0.53 | 11, 0.24 |
| 155.4 | A | 65, -5.60 | 16, -0.46 | 13, 0.22 | 5, 0.10 |
| 157.6 | A | 49, -4.27 | 23, -0.67 | 23, 0.36 | 5, 0.10 |
| 160.9 | A | 53, -4.96 | 19, -0.54 | 24, 0.39 | 4, 0.08 |
| 161.8 | A | 75, -6.86 | 7, -0.21 | 15, 0.24 | 1, 0.03 |
| 164.6 | A | 28, -3.36 | 19, -0.55 | 43, 0.70 | 8, 0.18 |
| 166.6 | A | 82, -7.72 | 10, -0.30 | 4, 0.07 | 3, 0.07 |
| 169.7 | A | 55, -4.13 | 18, -0.56 | 22, 0.40 | 3, 0.07 |
| 173.5 | A | 77, -7.46 | 9, -0.28 | 12, 0.21 | 2, 0.05 |
| 177.5 | A | 86, -8.59 | 9, -0.29 | 2, 0.04 | 2, 0.05 |
| 178.3 | A | 83, -8.43 | 11, -0.36 | 2, 0.03 | 3, 0.08 |
| 179.2 | A | 85, -8.61 | 12, -0.38 | 2, 0.04 | 1, 0.03 |
| 181.2 | A | 85, -8.73 | 8, -0.27 | 2, 0.05 | 5, 0.11 |
| 185.2 | A | 83, -8.80 | 10, -0.35 | 5, 0.09 | 2, 0.04 |
| 186.4 | A | 81, -8.69 | 9, -0.30 | 8, 0.15 | 1, 0.03 |
| 188.0 | A | 90, -9.59 | 5, -0.17 | 2, 0.05 | 3, 0.07 |
| 189.1 | A | 77, -8.06 | 16, -0.52 | 2, 0.05 | 5, 0.12 |
| 190.9 | A | 87, -9.20 | 3, -0.12 | 6, 0.12 | 4, 0.09 |
| 191.6 | A | 86, -9.37 | 9, -0.35 | 2, 0.02 | 3, 0.06 |
| 191.6 | A | 86, -9.22 | 7, -0.22 | 3, 0.08 | 3, 0.08 |
| 194.2 | A | 89, -9.83 | 4, -0.13 | 5, 0.09 | 2, 0.05 |
| 195.4 | A | 92, -10.23 | 4, -0.13 | 3, 0.06 | 1, 0.04 |
| 196.6 | A | 94, -10.38 | 4, -0.12 | 1, 0.03 | 1, 0.03 |
| 200.0 | A | 91, -10.37 | 2, -0.09 | 2, 0.05 | 3, 0.09 |
| 205.0 | A | 88, -10.22 | 4, -0.15 | 5, 0.10 | 3, 0.07 |
| 205.5 | A | 92, -10.80 | 3, -0.09 | 4, 0.08 | 1, 0.02 |
| 209.0 | A | 93, -11.06 | 4, -0.15 | 2, 0.05 | 1, 0.01 |
| 209.7 | A | 95, -11.39 | 4, -0.13 | 1, 0.02 | 0, 0.01 |
| 212.8 | A | 92, -11.20 | 5, -0.19 | 1, 0.02 | 2, 0.05 |
| 213.9 | A | 93, -11.38 | 4, -0.15 | 1, 0.02 | 2, 0.06 |
| 214.5 | A | 89, -10.86 | 6, -0.22 | 4, 0.09 | 1, 0.02 |
| 218.4 | A | 92, -11.37 | 2, -0.09 | 3, 0.07 | 2, 0.05 |
| 220.4 | A | 93, -11.73 | 4, -0.15 | 1, 0.02 | 2, 0.05 |
| 223.7 | A | 95, -12.07 | 3, -0.11 | 0, 0.01 | 2, 0.05 |
| 225.8 | A | 92, -11.93 | 4, -0.16 | 2, 0.04 | 2, 0.05 |
| 226.6 | A | 95, -12.17 | 2, -0.07 | 2, 0.05 | 1, 0.03 |
| 227.1 | A | 94, -12.20 | 3, -0.13 | 1, 0.03 | 1, 0.02 |
| 349.8 | A | 90, -18.06 | 9, -0.60 | 0, 0.00 | 0, 0.01 |
| 354.2 | A | 90, -18.15 | 10, -0.64 | 0, 0.00 | 0, 0.01 |
| 358.2 | A | 89, -18.21 | 11, -0.69 | 0, 0.00 | 0, 0.01 |
| 358.8 | A | 90, -18.46 | 10, -0.63 | 0, 0.00 | 0, 0.01 |
| 365.4 | A | 90, -18.88 | 9, -0.61 | 0, 0.01 | 0, 0.01 |
| 368.6 | A | 91, -19.26 | 8, -0.56 | 0, 0.00 | 0, 0.00 |
| 369.0 | A | 91, -19.25 | 8, -0.56 | 0, 0.01 | 0, 0.01 |
| 374.0 | A | 91, -19.40 | 9, -0.61 | 0, 0.01 | 0, 0.00 |
| 375.8 | A | 92, -19.74 | 8, -0.53 | 0, 0.01 | 0, 0.00 |
| 376.7 | A | 90, -19.50 | 9, -0.63 | 0, 0.00 | 0, 0.00 |
| 377.9 | A | 90, -19.56 | 9, -0.63 | 0, 0.00 | 0, 0.01 |
| 380.2 | A | 91, -19.71 | 9, -0.63 | 0, 0.01 | 0, 0.00 |
| 383.1 | A | 91, -20.03 | 8, -0.58 | 0, 0.01 | 0, 0.00 |
| 383.4 | A | 91, -19.93 | 9, -0.61 | 0, 0.01 | 0, 0.00 |
| 384.8 | A | 91, -20.12 | 8, -0.58 | 0, 0.00 | 0, 0.01 |
| 386.0 | A | 91, -20.09 | 9, -0.61 | 0, 0.00 | 0, 0.01 |
| 387.9 | A | 91, -20.19 | 9, -0.62 | 0, 0.00 | 0, 0.00 |
| 389.6 | A | 90, -20.11 | 10, -0.68 | 0, 0.00 | 0, 0.00 |
| 394.3 | A | 93, -20.87 | 7, -0.50 | 0, 0.01 | 0, 0.01 |
| 395.5 | A | 92, -20.91 | 7, -0.49 | 1, 0.02 | 0, 0.01 |
| 396.9 | A | 90, -20.50 | 10, -0.69 | 0, 0.00 | 0, 0.00 |
| 404.0 | A | 94, -21.64 | 6, -0.46 | 0, 0.00 | 0, 0.00 |
| 405.0 | A | 93, -21.63 | 7, -0.48 | 0, 0.00 | 0, 0.00 |
| 407.4 | A | 92, -21.41 | 8, -0.58 | 0, 0.01 | 0, 0.01 |
| 431.8 | A | 74, -18.26 | 26, -2.01 | 0, 0.00 | 0, 0.00 |
| 440.0 | A | 78, -19.57 | 22, -1.73 | 0, 0.00 | 0, 0.00 |
| 441.8 | A | 78, -19.72 | 21, -1.71 | 0, 0.01 | 0, 0.00 |
| 442.7 | A | 79, -19.92 | 21, -1.64 | 0, 0.00 | 0, 0.01 |
| 444.6 | A | 78, -19.75 | 22, -1.75 | 0, 0.00 | 0, 0.01 |
| 445.6 | A | 79, -19.96 | 21, -1.68 | 0, 0.01 | 0, 0.01 |
| 447.5 | A | 79, -20.14 | 21, -1.66 | 0, 0.01 | 0, 0.00 |
| 450.0 | A | 80, -20.49 | 20, -1.58 | 0, 0.01 | 0, 0.01 |
| 453.5 | A | 81, -20.84 | 19, -1.55 | 0, 0.00 | 0, 0.01 |
| 456.8 | A | 81, -21.06 | 19, -1.54 | 0, 0.01 | 0, 0.01 |
| 458.1 | A | 81, -21.19 | 18, -1.52 | 0, 0.01 | 0, 0.01 |
| 471.9 | A | 84, -22.60 | 15, -1.31 | 0, 0.01 | 0, 0.01 |
| 693.7 | A | 80, -31.62 | 20, -2.45 | 0, 0.00 | 0, 0.00 |
| 698.7 | A | 81, -32.02 | 19, -2.41 | 0, 0.00 | 0, 0.00 |
| 709.0 | A | 81, -32.65 | 19, -2.40 | 0, 0.00 | 0, 0.00 |
| 716.3 | A | 81, -32.81 | 19, -2.50 | 0, 0.00 | 0, 0.00 |
| 716.4 | A | 81, -33.16 | 18, -2.38 | 0, 0.00 | 0, 0.00 |
| 717.3 | A | 81, -32.79 | 19, -2.50 | 0, 0.00 | 0, 0.00 |
| 721.2 | A | 81, -33.01 | 19, -2.52 | 0, 0.00 | 0, 0.00 |
| 724.7 | A | 81, -33.19 | 19, -2.51 | 0, 0.00 | 0, 0.00 |
| 726.2 | A | 81, -33.22 | 19, -2.53 | 0, 0.00 | 0, 0.00 |
| 729.1 | A | 82, -33.80 | 18, -2.40 | 0, 0.00 | 0, 0.00 |
| 729.6 | A | 81, -33.44 | 19, -2.52 | 0, 0.00 | 0, 0.00 |
| 733.3 | A | 81, -33.55 | 19, -2.55 | 0, 0.00 | 0, 0.00 |
| 734.9 | A | 81, -33.95 | 19, -2.46 | 0, 0.00 | 0, 0.00 |
| 737.6 | A | 82, -34.32 | 18, -2.39 | 0, 0.00 | 0, 0.00 |
| 739.3 | A | 82, -34.34 | 18, -2.42 | 0, 0.00 | 0, 0.00 |
| 742.3 | A | 82, -34.61 | 18, -2.39 | 0, 0.00 | 0, 0.00 |
| 747.1 | A | 82, -34.77 | 18, -2.41 | 0, 0.00 | 0, 0.00 |
| 751.5 | A | 82, -34.86 | 18, -2.47 | 0, 0.00 | 0, 0.00 |
| 753.2 | A | 82, -35.01 | 18, -2.44 | 0, 0.01 | 0, 0.00 |
| 757.7 | A | 82, -35.31 | 18, -2.45 | 0, 0.00 | 0, 0.00 |
| 758.0 | A | 82, -35.43 | 18, -2.42 | 0, 0.00 | 0, 0.01 |
| 767.4 | A | 83, -36.49 | 16, -2.27 | 0, 0.00 | 0, 0.00 |
| 772.7 | A | 83, -36.51 | 17, -2.35 | 0, 0.01 | 0, 0.00 |
| 781.2 | A | 83, -37.01 | 17, -2.38 | 0, 0.00 | 0, 0.00 |
| 792.3 | A | 89, -40.09 | 11, -1.57 | 0, 0.00 | 0, 0.00 |
| 797.5 | A | 88, -39.84 | 12, -1.72 | 0, 0.00 | 0, 0.00 |
| 797.6 | A | 88, -40.06 | 12, -1.66 | 0, 0.00 | 0, 0.00 |
| 800.5 | A | 87, -39.49 | 13, -1.86 | 0, 0.00 | 0, 0.00 |
| 801.8 | A | 89, -40.35 | 11, -1.64 | 0, 0.00 | 0, 0.00 |
| 802.9 | A | 87, -39.80 | 13, -1.85 | 0, 0.00 | 0, 0.00 |
| 805.0 | A | 89, -40.69 | 11, -1.60 | 0, 0.00 | 0, 0.00 |
| 806.5 | A | 88, -40.51 | 12, -1.69 | 0, 0.00 | 0, 0.00 |
| 809.1 | A | 88, -40.25 | 12, -1.77 | 0, 0.00 | 0, 0.00 |
| 809.3 | A | 89, -40.87 | 11, -1.63 | 0, 0.00 | 0, 0.00 |
| 812.5 | A | 89, -41.11 | 11, -1.67* | 0, 0.00 | 0, 0.00 |
| 812.7 | A | 88, -40.39 | 12, -1.72* | 0, 0.00 | 0, 0.00 |

For a small change of mass, or a mode that the element dominates, and unless the mode mixes with a near one of its own symmetry, a shift is close to ω[√(1 − s(1 − m/m′)) − 1], where m and m′ are the two masses and s is the element's share of the kinetic energy. That is exact for a diatomic molecule, and for any mode to first order in the change of mass. For the mode at 813 cm⁻¹ (A) with ¹⁸O that is 812.5 × [√(1 − 0.889 × 0.1111) − 1] = -41.16 cm⁻¹, against -41.11 from the whole matrix. The shifts are harmonic, and leave out the change of volume and the disorder of a mixture of isotopes.

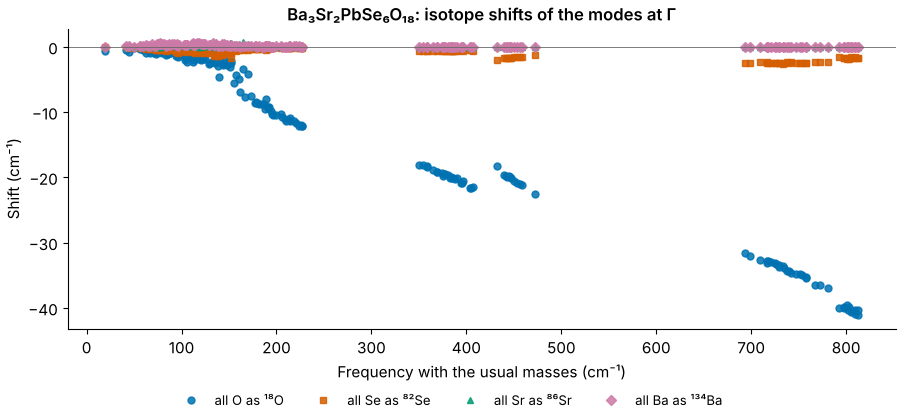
How far each real mode at Γ of ordering F1-1 (P1) moves when all atoms of one element are given another isotope's mass.

## Ordering F1-24 (P1)

It stands for 29% of the polymorph at 300 K. Its modes are its own, so what follows isn't averaged with other orderings.

The modes are from r²SCAN+rVV10, in our DFT code.

Changing an isotope changes the masses and leaves the force constants alone, so the shifts show which atoms each line belongs to. The dynamical matrix was built again from the force constants that were calculated for the vibrations at Γ, with each of the elements below in turn given another mass, and modes were paired by the overlap of their eigenvectors. A star marks a pair whose squared overlap is under 0.7, where the new mass mixes neighbouring modes and the shift means little. The masses are physical constants.

| Element | Usual mass (amu) | Substituted mass (amu) |
| --- | --- | --- |
| O | 15.999 | 17.999 |
| Se | 78.971 | 81.917 |
| Sr | 87.620 | 85.909 |
| Ba | 137.327 | 133.905 |

| cm⁻¹ | Symmetry | O's share (%), and shift with ¹⁸O (cm⁻¹) | Se's share (%), and shift with ⁸²Se (cm⁻¹) | Sr's share (%), and shift with ⁸⁶Sr (cm⁻¹) | Ba's share (%), and shift with ¹³⁴Ba (cm⁻¹) |
| --- | --- | --- | --- | --- | --- |
| 35.0 | A | 25, -0.56 | 14, -0.09 | 3, 0.01 | 3, 0.01 |
| 44.6 | A | 16, -0.44 | 11, -0.09 | 10, 0.04 | 10, 0.06 |
| 46.7 | A | 26, -0.75 | 20, -0.17 | 14, 0.06 | 18, 0.10 |
| 51.7 | A | 22, -0.65 | 11, -0.11 | 4, 0.02 | 6, 0.04 |
| 53.5 | A | 8, -0.27 | 7, -0.07 | 6, 0.03 | 13, 0.08 |
| 55.9 | A | 8, -0.28 | 11, -0.12 | 8, 0.04 | 18, 0.13 |
| 59.9 | A | 12, -0.44 | 12, -0.13 | 7, 0.04 | 17, 0.12 |
| 63.0 | A | 24, -0.92 | 22, -0.26 | 15, 0.09 | 29, 0.23 |
| 64.0 | A | 20, -0.78 | 21, -0.24 | 7, 0.05 | 23, 0.18 |
| 64.5 | A | 18, -0.70 | 20, -0.25 | 5, 0.03 | 39, 0.32 |
| 68.3 | A | 19, -0.79 | 24, -0.31 | 14, 0.09 | 38, 0.32 |
| 70.4 | A | 17, -0.78 | 23, -0.31 | 9, 0.06 | 38, 0.33 |
| 71.4 | A | 17, -0.76 | 29, -0.38 | 16, 0.11 | 30, 0.27 |
| 73.3 | A | 17, -0.80 | 30, -0.41 | 12, 0.08 | 37, 0.34 |
| 74.9 | A | 19, -0.88 | 32, -0.45 | 7, 0.05 | 36, 0.33 |
| 75.9 | A | 19, -0.90 | 28, -0.40 | 14, 0.10 | 31, 0.30 |
| 77.1 | A | 21, -1.00 | 30, -0.44 | 7, 0.05 | 38, 0.37 |
| 78.9 | A | 14, -0.67 | 25, -0.37 | 9, 0.07 | 51, 0.51 |
| 80.2 | A | 25, -1.23 | 31, -0.48 | 14, 0.11 | 28, 0.28 |
| 81.5 | A | 20, -1.08 | 29, -0.44 | 19, 0.15 | 31, 0.31 |
| 82.7 | A | 13, -0.69 | 13, -0.20 | 18, 0.14 | 54, 0.55 |
| 83.6 | A | 18, -0.93 | 24, -0.37 | 21, 0.17 | 34, 0.35 |
| 84.8 | A | 22, -1.18 | 29, -0.44 | 30, 0.25 | 18, 0.19 |
| 86.2 | A | 22, -1.11 | 31, -0.49 | 19, 0.16 | 27, 0.30 |
| 87.5 | A | 19, -1.06 | 26, -0.44 | 22, 0.18 | 31, 0.32 |
| 88.6 | A | 17, -0.90 | 30, -0.49 | 14, 0.13 | 31, 0.35 |
| 90.1 | A | 19, -1.07 | 33, -0.55 | 9, 0.09 | 38, 0.44 |
| 94.3 | A | 25, -1.47 | 34, -0.60 | 14, 0.13 | 25, 0.29 |
| 94.8 | A | 25, -1.47 | 45, -0.79 | 7, 0.07 | 17, 0.20 |
| 96.5 | A | 27, -1.60 | 35, -0.62 | 14, 0.13 | 23, 0.27 |
| 99.6 | A | 25, -1.62 | 45, -0.87 | 12, 0.11 | 14, 0.16 |
| 99.8 | A | 22, -1.22 | 38, -0.63 | 19, 0.19 | 21, 0.29 |
| 101.7 | A | 23, -1.44 | 30, -0.56 | 16, 0.16 | 29, 0.37 |
| 103.1 | A | 26, -1.65 | 36, -0.68 | 14, 0.14 | 23, 0.31 |
| 103.7 | A | 21, -1.33 | 31, -0.58 | 15, 0.15 | 32, 0.43 |
| 105.0 | A | 31, -1.96 | 30, -0.59 | 21, 0.22 | 18, 0.24 |
| 107.5 | A | 22, -1.48 | 34, -0.68 | 31, 0.32 | 10, 0.14 |
| 109.4 | A | 25, -1.64 | 33, -0.68 | 17, 0.18 | 23, 0.31 |
| 111.1 | A | 24, -1.67 | 25, -0.52 | 27, 0.30 | 23, 0.32 |
| 113.1 | A | 27, -1.90 | 42, -0.87 | 10, 0.11 | 20, 0.28 |
| 114.4 | A | 25, -1.81 | 30, -0.51* | 15, 0.17 | 28, 0.30* |
| 114.4 | A | 23, -1.56 | 39, -0.93* | 7, 0.08 | 30, 0.55* |
| 116.5 | A | 20, -1.45 | 26, -0.55 | 18, 0.20 | 34, 0.50 |
| 118.0 | A | 20, -1.43 | 25, -0.53 | 20, 0.24 | 34, 0.50 |
| 119.6 | A | 25, -1.83 | 43, -0.93 | 9, 0.11 | 22, 0.35 |
| 121.8 | A | 24, -1.92* | 34, -0.82* | 8, 0.09 | 34, 0.49* |
| 122.0 | A | 24, -1.80* | 37, -0.76* | 14, 0.16 | 24, 0.41* |
| 125.0 | A | 26, -2.20* | 33, -0.76 | 12, 0.14 | 28, 0.43 |
| 125.5 | A | 30, -2.17* | 32, -0.73 | 10, 0.12 | 26, 0.43 |
| 127.4 | A | 24, -1.77 | 34, -0.79 | 14, 0.19 | 27, 0.44 |
| 128.8 | A | 25, -2.00 | 41, -0.98 | 17, 0.22 | 16, 0.26 |
| 131.7 | A | 29, -2.35 | 44, -1.12 | 11, 0.14 | 15, 0.24 |
| 133.5 | A | 24, -1.80* | 39, -0.92 | 9, 0.11 | 28, 0.50 |
| 133.8 | A | 30, -2.82* | 36, -0.90 | 19, 0.25 | 14, 0.24 |
| 135.0 | A | 32, -2.58 | 39, -0.98 | 20, 0.27 | 9, 0.16 |
| 135.8 | A | 33, -2.75 | 50, -1.24 | 8, 0.12 | 8, 0.14 |
| 137.3 | A | 25, -2.22* | 50, -1.25 | 14, 0.19 | 11, 0.18 |
| 138.6 | A | 43, -3.21* | 46, -1.16 | 5, 0.07 | 6, 0.11 |
| 139.1 | A | 29, -2.45 | 57, -1.41 | 7, 0.09 | 8, 0.14 |
| 142.6 | A | 26, -2.39 | 44, -1.14 | 11, 0.15 | 18, 0.32 |
| 144.1 | A | 28, -2.50* | 39, -1.03 | 13, 0.17 | 20, 0.35 |
| 144.7 | A | 33, -2.89* | 42, -1.13 | 10, 0.13 | 15, 0.29 |
| 145.5 | A | 33, -3.03 | 27, -0.72 | 19, 0.28 | 20, 0.37 |
| 146.3 | A | 30, -2.77 | 30, -0.76 | 17, 0.25 | 22, 0.42 |
| 148.6 | A | 29, -2.19* | 50, -1.38 | 12, 0.18 | 8, 0.16 |
| 148.8 | A | 28, -2.50* | 36, -0.98 | 20, 0.30 | 15, 0.28 |
| 149.5 | A | 35, -4.51* | 28, -0.79 | 23, 0.33 | 12, 0.24 |
| 151.1 | A | 29, -2.59 | 38, -1.04 | 19, 0.28 | 13, 0.27 |
| 153.3 | A | 29, -2.58* | 37, -0.98 | 25, 0.40 | 9, 0.18 |
| 154.9 | A | 59, -4.80* | 20, -0.54 | 14, 0.23 | 6, 0.12 |
| 156.9 | A | 56, -4.89 | 22, -0.62 | 15, 0.25 | 7, 0.14 |
| 159.2 | A | 68, -5.69 | 13, -0.37 | 7, 0.12 | 12, 0.24 |
| 161.7 | A | 66, -6.12 | 12, -0.37 | 17, 0.27 | 4, 0.09 |
| 164.4 | A | 19, -1.50 | 16, -0.48 | 50, 0.76* | 13, 0.28 |
| 165.1 | A | 65, -6.04 | 22, -0.62 | 10, 0.24* | 3, 0.06 |
| 165.8 | A | 73, -6.90 | 14, -0.40 | 9, 0.15 | 3, 0.07 |
| 169.3 | A | 79, -7.32 | 10, -0.32 | 7, 0.12 | 4, 0.08 |
| 174.0 | A | 75, -7.57 | 16, -0.50 | 6, 0.10 | 3, 0.06 |
| 177.0 | A | 85, -8.30 | 10, -0.31 | 2, 0.04 | 3, 0.08 |
| 179.5 | A | 84, -8.53 | 9, -0.29 | 4, 0.08 | 3, 0.06 |
| 182.1 | A | 81, -8.42 | 9, -0.29 | 7, 0.14 | 2, 0.05 |
| 183.7 | A | 88, -9.18 | 6, -0.19 | 2, 0.04 | 4, 0.09 |
| 185.4 | A | 84, -8.80 | 10, -0.32 | 5, 0.08 | 2, 0.04 |
| 188.5 | A | 84, -8.99 | 8, -0.27 | 4, 0.07 | 4, 0.09 |
| 189.1 | A | 82, -8.84 | 6, -0.21 | 8, 0.15 | 3, 0.08 |
| 191.7 | A | 84, -9.29 | 8, -0.26 | 5, 0.09 | 3, 0.07 |
| 193.0 | A | 82, -8.70 | 10, -0.33 | 6, 0.11 | 3, 0.07 |
| 194.5 | A | 82, -8.94 | 12, -0.43 | 1, 0.03 | 4, 0.09 |
| 197.9 | A | 94, -10.59 | 2, -0.08 | 1, 0.02 | 2, 0.06 |
| 199.3 | A | 91, -10.28 | 4, -0.13 | 4, 0.07 | 2, 0.04 |
| 200.8 | A | 89, -10.04 | 5, -0.16 | 4, 0.09 | 2, 0.06 |
| 201.7 | A | 93, -10.67 | 3, -0.12 | 1, 0.03 | 2, 0.06 |
| 203.2 | A | 89, -10.42 | 6, -0.21 | 2, 0.04 | 3, 0.09 |
| 204.4 | A | 91, -10.31 | 4, -0.14 | 3, 0.06 | 2, 0.06 |
| 208.2 | A | 94, -11.18 | 4, -0.15 | 1, 0.02 | 1, 0.02 |
| 211.1 | A | 93, -11.17 | 4, -0.13 | 2, 0.04 | 2, 0.05 |
| 212.3 | A | 91, -10.97 | 5, -0.19 | 1, 0.02 | 3, 0.08 |
| 216.3 | A | 94, -11.56 | 2, -0.09 | 2, 0.03 | 2, 0.06 |
| 216.8 | A | 91, -11.19 | 5, -0.19 | 2, 0.05 | 2, 0.05 |
| 218.6 | A | 93, -11.59 | 3, -0.12 | 2, 0.04 | 2, 0.06 |
| 224.3 | A | 94, -12.01 | 3, -0.13 | 1, 0.02 | 2, 0.05 |
| 225.4 | A | 93, -12.07 | 3, -0.13 | 1, 0.03 | 2, 0.07 |
| 226.2 | A | 92, -11.73 | 5, -0.20 | 1, 0.03 | 2, 0.05 |
| 228.4 | A | 94, -12.26 | 2, -0.10 | 1, 0.02 | 2, 0.05 |
| 231.5 | A | 95, -12.52 | 2, -0.09 | 1, 0.03 | 1, 0.03 |
| 351.7 | A | 91, -18.22 | 9, -0.59 | 0, 0.00 | 0, 0.00 |
| 357.2 | A | 90, -18.33 | 10, -0.64 | 0, 0.00 | 0, 0.01 |
| 359.1 | A | 89, -18.38 | 10, -0.66 | 0, 0.00 | 0, 0.00 |
| 360.6 | A | 91, -18.68 | 9, -0.58 | 0, 0.00 | 0, 0.01 |
| 363.1 | A | 90, -18.74 | 9, -0.62 | 0, 0.01 | 0, 0.01 |
| 367.3 | A | 90, -18.99 | 9, -0.62 | 0, 0.00 | 0, 0.01 |
| 369.4 | A | 91, -19.31 | 8, -0.55 | 0, 0.01 | 0, 0.01 |
| 371.3 | A | 91, -19.27 | 9, -0.59 | 0, 0.01 | 0, 0.01 |
| 372.4 | A | 91, -19.45 | 8, -0.55 | 0, 0.01 | 0, 0.01 |
| 375.0 | A | 91, -19.43 | 9, -0.62 | 0, 0.01 | 0, 0.01 |
| 377.4 | A | 91, -19.61 | 9, -0.60 | 0, 0.01 | 0, 0.00 |
| 378.5 | A | 90, -19.57 | 9, -0.63 | 0, 0.01 | 0, 0.01 |
| 380.2 | A | 91, -19.86 | 8, -0.58 | 0, 0.00 | 0, 0.01 |
| 383.2 | A | 91, -19.95 | 9, -0.61 | 0, 0.01 | 0, 0.00 |
| 384.7 | A | 91, -20.13 | 8, -0.57 | 0, 0.00 | 0, 0.01 |
| 387.1 | A | 91, -20.14 | 9, -0.62 | 0, 0.00 | 0, 0.01 |
| 388.7 | A | 91, -20.16 | 9, -0.64 | 0, 0.00 | 0, 0.01 |
| 390.1 | A | 92, -20.48 | 8, -0.55 | 0, 0.01 | 0, 0.01 |
| 391.2 | A | 91, -20.30 | 9, -0.64 | 0, 0.00 | 0, 0.01 |
| 394.1 | A | 92, -20.77 | 7, -0.52 | 0, 0.01 | 0, 0.01 |
| 398.1 | A | 91, -20.63 | 9, -0.66 | 0, 0.00 | 0, 0.00 |
| 402.6 | A | 92, -21.27 | 7, -0.54 | 0, 0.01 | 0, 0.01 |
| 405.5 | A | 93, -21.65 | 6, -0.48 | 0, 0.00 | 0, 0.00 |
| 409.7 | A | 93, -21.73 | 7, -0.53 | 0, 0.00 | 0, 0.01 |
| 433.2 | A | 74, -18.35 | 26, -2.01 | 0, 0.00 | 0, 0.00 |
| 439.1 | A | 78, -19.59 | 21, -1.70 | 0, 0.00 | 0, 0.01 |
| 442.2 | A | 78, -19.75 | 21, -1.71 | 0, 0.00 | 0, 0.00 |
| 444.3 | A | 78, -19.81 | 21, -1.72 | 0, 0.01 | 0, 0.01 |
| 445.3 | A | 78, -19.83 | 21, -1.72 | 0, 0.01 | 0, 0.01 |
| 446.6 | A | 79, -20.09 | 21, -1.68 | 0, 0.00 | 0, 0.01 |
| 448.8 | A | 79, -20.28 | 20, -1.64 | 0, 0.01 | 0, 0.00 |
| 452.7 | A | 80, -20.74 | 19, -1.56 | 0, 0.01 | 0, 0.01 |
| 453.0 | A | 81, -20.81 | 19, -1.55 | 0, 0.01 | 0, 0.01 |
| 456.9 | A | 81, -21.06 | 19, -1.54 | 0, 0.01 | 0, 0.01 |
| 458.3 | A | 81, -21.19 | 18, -1.52 | 0, 0.01 | 0, 0.01 |
| 472.6 | A | 84, -22.62 | 15, -1.32 | 0, 0.01 | 0, 0.01 |
| 686.2 | A | 81, -31.41 | 19, -2.39 | 0, 0.00 | 0, 0.00 |
| 700.7 | A | 80, -31.99 | 20, -2.46 | 0, 0.00 | 0, 0.00 |
| 709.1 | A | 81, -32.65 | 19, -2.41 | 0, 0.00 | 0, 0.00 |
| 713.1 | A | 81, -32.68 | 19, -2.47 | 0, 0.00 | 0, 0.00 |
| 714.3 | A | 81, -33.00 | 19, -2.39 | 0, 0.00 | 0, 0.00 |
| 716.9 | A | 81, -32.82 | 19, -2.49 | 0, 0.00 | 0, 0.00 |
| 719.8 | A | 81, -33.16 | 19, -2.43 | 0, 0.00 | 0, 0.00 |
| 722.5 | A | 81, -33.31 | 19, -2.44 | 0, 0.00 | 0, 0.00 |
| 725.5 | A | 81, -33.29 | 19, -2.50 | 0, 0.00 | 0, 0.00 |
| 726.5 | A | 81, -33.31 | 19, -2.50 | 0, 0.00 | 0, 0.00 |
| 730.8 | A | 81, -33.53 | 19, -2.52 | 0, 0.00 | 0, 0.00 |
| 731.2 | A | 81, -33.78 | 19, -2.45 | 0, 0.00 | 0, 0.00 |
| 735.0 | A | 81, -33.90 | 19, -2.48 | 0, 0.00 | 0, 0.00 |
| 739.1 | A | 81, -34.12 | 19, -2.48 | 0, 0.00 | 0, 0.00 |
| 743.2 | A | 81, -34.27 | 19, -2.50 | 0, 0.00 | 0, 0.00 |
| 746.4 | A | 82, -34.62 | 18, -2.46 | 0, 0.00 | 0, 0.00 |
| 747.2 | A | 82, -34.73 | 18, -2.44 | 0, 0.00 | 0, 0.00 |
| 750.5 | A | 82, -34.92 | 18, -2.43 | 0, 0.00 | 0, 0.00 |
| 754.2 | A | 82, -35.14 | 18, -2.42 | 0, 0.01 | 0, 0.01 |
| 759.0 | A | 82, -35.60 | 17, -2.39 | 0, 0.00 | 0, 0.00 |
| 762.6 | A | 82, -35.46 | 18, -2.48 | 0, 0.00 | 0, 0.01 |
| 768.6 | A | 83, -36.24 | 17, -2.36 | 0, 0.00 | 0, 0.00 |
| 774.3 | A | 83, -36.80 | 17, -2.31 | 0, 0.00 | 0, 0.00 |
| 781.2 | A | 83, -36.86 | 17, -2.42 | 0, 0.00 | 0, 0.00 |
| 793.4 | A | 89, -40.08 | 11, -1.59 | 0, 0.00 | 0, 0.00 |
| 798.6 | A | 88, -40.07 | 12, -1.68 | 0, 0.00 | 0, 0.00 |
| 799.1 | A | 88, -40.12 | 12, -1.69 | 0, 0.00 | 0, 0.00 |
| 800.0 | A | 88, -40.04 | 12, -1.70 | 0, 0.00 | 0, 0.00 |
| 801.8 | A | 88, -40.16 | 12, -1.70 | 0, 0.00 | 0, 0.00 |
| 803.6 | A | 88, -40.40 | 11, -1.65 | 0, 0.00 | 0, 0.00 |
| 806.4 | A | 88, -40.48 | 12, -1.69 | 0, 0.00 | 0, 0.00 |
| 807.0 | A | 88, -40.19 | 12, -1.77 | 0, 0.00 | 0, 0.00 |
| 807.4 | A | 87, -40.10 | 13, -1.81 | 0, 0.00 | 0, 0.00 |
| 809.5 | A | 88, -40.52 | 12, -1.71 | 0, 0.00 | 0, 0.00 |
| 812.0 | A | 89, -41.07 | 11, -1.62 | 0, 0.00 | 0, 0.00 |
| 813.4 | A | 88, -40.59 | 12, -1.74 | 0, 0.00 | 0, 0.00 |

For a small change of mass, or a mode that the element dominates, and unless the mode mixes with a near one of its own symmetry, a shift is close to ω[√(1 − s(1 − m/m′)) − 1], where m and m′ are the two masses and s is the element's share of the kinetic energy. That is exact for a diatomic molecule, and for any mode to first order in the change of mass. For the mode at 812 cm⁻¹ (A) with ¹⁸O that is 812.0 × [√(1 − 0.889 × 0.1111) − 1] = -41.14 cm⁻¹, against -41.07 from the whole matrix. The shifts are harmonic, and leave out the change of volume and the disorder of a mixture of isotopes.

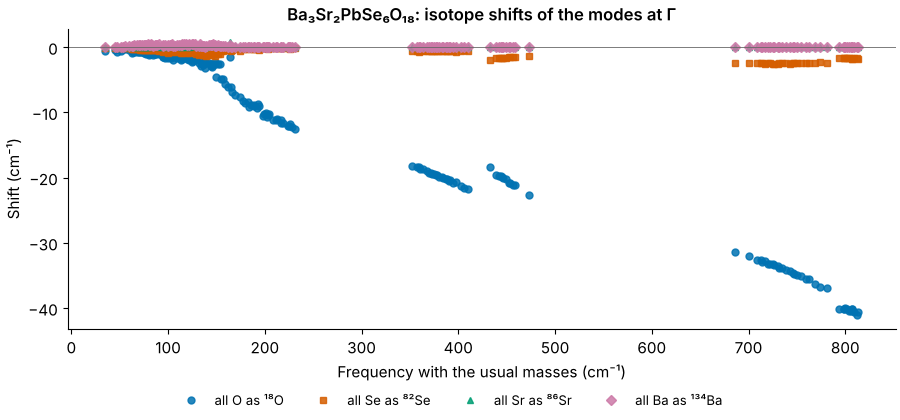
How far each real mode at Γ of ordering F1-24 (P1) moves when all atoms of one element are given another isotope's mass.

## Ordering F1-209 (P1)

It stands for 22% of the polymorph at 300 K. Its modes are its own, so what follows isn't averaged with other orderings.

The modes are from r²SCAN+rVV10, in our DFT code.

Changing an isotope changes the masses and leaves the force constants alone, so the shifts show which atoms each line belongs to. The dynamical matrix was built again from the force constants that were calculated for the vibrations at Γ, with each of the elements below in turn given another mass, and modes were paired by the overlap of their eigenvectors. A star marks a pair whose squared overlap is under 0.7, where the new mass mixes neighbouring modes and the shift means little. The masses are physical constants.

| Element | Usual mass (amu) | Substituted mass (amu) |
| --- | --- | --- |
| O | 15.999 | 17.999 |
| Se | 78.971 | 81.917 |
| Ba | 137.327 | 133.905 |
| Sr | 87.620 | 85.909 |

| cm⁻¹ | Symmetry | O's share (%), and shift with ¹⁸O (cm⁻¹) | Se's share (%), and shift with ⁸²Se (cm⁻¹) | Ba's share (%), and shift with ¹³⁴Ba (cm⁻¹) | Sr's share (%), and shift with ⁸⁶Sr (cm⁻¹) |
| --- | --- | --- | --- | --- | --- |
| 34.4 | A | 26, -0.56 | 14, -0.09 | 2, 0.01 | 5, 0.02 |
| 45.5 | A | 19, -0.55 | 16, -0.13 | 12, 0.07 | 14, 0.06 |
| 48.6 | A | 15, -0.45 | 11, -0.10 | 18, 0.11 | 4, 0.02 |
| 51.0 | A | 9, -0.30 | 8, -0.08 | 13, 0.08 | 5, 0.02 |
| 53.8 | A | 11, -0.41 | 9, -0.09 | 15, 0.10 | 8, 0.04 |
| 56.3 | A | 24, -0.82 | 13, -0.13 | 5, 0.04 | 13, 0.07 |
| 58.5 | A | 17, -0.57 | 14, -0.16 | 17, 0.13 | 11, 0.06 |
| 62.2 | A | 16, -0.62 | 19, -0.22 | 22, 0.17 | 7, 0.05 |
| 63.2 | A | 20, -0.77 | 23, -0.28 | 35, 0.27 | 14, 0.08 |
| 64.9 | A | 15, -0.62 | 19, -0.23 | 36, 0.30 | 17, 0.11 |
| 68.9 | A | 15, -0.65 | 20, -0.28 | 38, 0.32 | 11, 0.08 |
| 69.7 | A | 25, -1.07 | 30, -0.37 | 21, 0.18 | 13, 0.09 |
| 70.7 | A | 26, -1.12 | 28, -0.37 | 21, 0.18 | 17, 0.12 |
| 73.8 | A | 21, -0.99 | 30, -0.41 | 40, 0.37 | 6, 0.04 |
| 74.4 | A | 15, -0.69 | 32, -0.44 | 40, 0.37 | 7, 0.05 |
| 75.9 | A | 15, -0.71 | 25, -0.37 | 43, 0.40 | 13, 0.10 |
| 76.6 | A | 16, -0.78 | 31, -0.43 | 28, 0.27 | 19, 0.15 |
| 78.6 | A | 21, -1.03 | 31, -0.44 | 32, 0.32 | 12, 0.10 |
| 79.4 | A | 18, -0.88 | 23, -0.34 | 40, 0.39 | 15, 0.12 |
| 82.0 | A | 18, -1.02 | 27, -0.41 | 40, 0.39 | 14, 0.11 |
| 83.2 | A | 25, -1.25 | 30, -0.50 | 34, 0.34 | 9, 0.07 |
| 83.7 | A | 21, -1.05 | 27, -0.38 | 33, 0.37 | 17, 0.14 |
| 85.0 | A | 20, -1.03 | 26, -0.41 | 28, 0.31 | 25, 0.20 |
| 87.3 | A | 19, -1.28* | 26, -0.43 | 32, 0.30 | 18, 0.14 |
| 87.7 | A | 23, -1.14* | 31, -0.54 | 25, 0.29 | 19, 0.16 |
| 87.8 | A | 24, -1.07* | 29, -0.43 | 31, 0.39 | 13, 0.14 |
| 91.1 | A | 17, -0.95 | 28, -0.49 | 48, 0.55 | 6, 0.05 |
| 92.1 | A | 16, -0.92 | 24, -0.41 | 26, 0.30 | 25, 0.23 |
| 93.7 | A | 27, -1.50 | 38, -0.65 | 13, 0.16 | 17, 0.16 |
| 96.5 | A | 25, -1.52 | 46, -0.84 | 11, 0.13 | 14, 0.13 |
| 98.3 | A | 28, -1.67 | 40, -0.72 | 23, 0.29 | 9, 0.08 |
| 99.8 | A | 21, -1.39 | 43, -0.79 | 20, 0.25 | 14, 0.14 |
| 100.5 | A | 24, -1.43 | 29, -0.54 | 32, 0.39 | 13, 0.13 |
| 101.4 | A | 20, -1.21 | 33, -0.59 | 27, 0.38 | 17, 0.17 |
| 104.3 | A | 26, -1.68 | 31, -0.62 | 28, 0.36 | 13, 0.14 |
| 104.5 | A | 22, -1.37 | 29, -0.55 | 34, 0.45 | 13, 0.14 |
| 107.4 | A | 26, -1.75 | 34, -0.67 | 20, 0.27 | 19, 0.20 |
| 108.7 | A | 21, -1.47 | 30, -0.62 | 16, 0.21 | 31, 0.33 |
| 111.0 | A | 30, -2.02 | 37, -0.75 | 25, 0.36 | 7, 0.08 |
| 112.1 | A | 24, -1.67 | 42, -0.88 | 10, 0.14 | 21, 0.23 |
| 113.3 | A | 28, -1.95 | 44, -0.91 | 18, 0.25 | 10, 0.11 |
| 115.9 | A | 25, -1.80 | 23, -0.50 | 35, 0.49 | 16, 0.18 |
| 116.7 | A | 24, -1.69 | 31, -0.67 | 29, 0.45 | 15, 0.18 |
| 117.6 | A | 24, -1.74 | 36, -0.77 | 27, 0.40 | 11, 0.13 |
| 119.0 | A | 19, -1.43 | 33, -0.73 | 31, 0.48 | 16, 0.18 |
| 120.7 | A | 26, -1.86 | 30, -0.66 | 39, 0.59 | 5, 0.06 |
| 121.7 | A | 23, -1.71 | 23, -0.52 | 38, 0.59 | 15, 0.19 |
| 122.1 | A | 22, -1.64 | 33, -0.72 | 27, 0.44 | 17, 0.20 |
| 125.8 | A | 29, -2.26 | 33, -0.77 | 14, 0.22 | 22, 0.28 |
| 128.0 | A | 28, -2.66* | 37, -0.87 | 19, 0.32 | 14, 0.18 |
| 129.5 | A | 41, -2.83* | 30, -0.72 | 19, 0.30 | 9, 0.12 |
| 130.3 | A | 30, -2.49 | 47, -1.15 | 7, 0.11 | 14, 0.18 |
| 131.5 | A | 26, -2.10 | 36, -0.87 | 24, 0.40 | 14, 0.18 |
| 132.5 | A | 25, -1.98 | 46, -1.09 | 13, 0.22 | 16, 0.22 |
| 134.5 | A | 26, -2.44* | 44, -1.10 | 14, 0.22 | 16, 0.22 |
| 135.2 | A | 32, -2.24* | 40, -0.98 | 18, 0.34 | 10, 0.14 |
| 136.3 | A | 31, -2.55 | 48, -1.21 | 8, 0.14 | 11, 0.15 |
| 137.9 | A | 24, -2.05 | 45, -1.15 | 10, 0.18 | 20, 0.27 |
| 138.9 | A | 31, -2.56 | 44, -1.10 | 15, 0.27 | 9, 0.13 |
| 141.2 | A | 31, -2.65 | 45, -1.17 | 16, 0.28 | 7, 0.09 |
| 142.6 | A | 29, -2.56 | 41, -1.07 | 15, 0.28 | 14, 0.19 |
| 143.4 | A | 31, -2.78 | 38, -1.01 | 17, 0.30 | 14, 0.19 |
| 144.4 | A | 28, -2.46 | 49, -1.28 | 15, 0.31 | 8, 0.11 |
| 146.1 | A | 31, -2.77 | 38, -1.02 | 18, 0.35 | 11, 0.16 |
| 147.7 | A | 28, -2.71 | 39, -1.05 | 9, 0.16 | 23, 0.35 |
| 148.6 | A | 27, -2.73 | 28, -0.77 | 20, 0.39 | 23, 0.33 |
| 150.8 | A | 24, -2.31* | 38, -1.03 | 22, 0.42 | 16, 0.24 |
| 152.0 | A | 24, -2.24 | 35, -0.96 | 10, 0.21 | 30, 0.49 |
| 152.7 | A | 38, -4.18* | 34, -0.91 | 10, 0.19 | 18, 0.26 |
| 154.5 | A | 58, -4.40* | 22, -0.62 | 8, 0.16 | 11, 0.17 |
| 158.2 | A | 56, -5.21 | 24, -0.67 | 5, 0.10 | 14, 0.22 |
| 158.8 | A | 58, -5.62* | 14, -0.42 | 3, 0.06 | 24, 0.38 |
| 160.8 | A | 67, -5.61* | 12, -0.35 | 3, 0.06 | 17, 0.26 |
| 162.4 | A | 39, -4.36* | 19, -0.54 | 13, 0.28 | 27, 0.45 |
| 165.1 | A | 60, -4.36* | 21, -0.64 | 4, 0.08 | 15, 0.27 |
| 165.9 | A | 73, -6.70 | 16, -0.46 | 6, 0.12 | 5, 0.08 |
| 171.2 | A | 73, -7.01 | 14, -0.43 | 4, 0.09 | 8, 0.14 |
| 173.3 | A | 85, -8.44 | 10, -0.31 | 2, 0.03 | 3, 0.06 |
| 176.3 | A | 82, -7.98 | 10, -0.32 | 3, 0.08 | 4, 0.08 |
| 178.1 | A | 77, -7.77 | 14, -0.44 | 3, 0.07 | 6, 0.10 |
| 180.5 | A | 80, -8.11 | 13, -0.40 | 3, 0.07 | 4, 0.07 |
| 183.4 | A | 88, -9.21 | 7, -0.24 | 3, 0.08 | 1, 0.02 |
| 184.6 | A | 86, -8.95 | 7, -0.24 | 3, 0.07 | 4, 0.07 |
| 188.2 | A | 88, -9.36 | 6, -0.20 | 3, 0.07 | 3, 0.06 |
| 189.7 | A | 87, -9.21 | 4, -0.14 | 3, 0.08 | 6, 0.11 |
| 192.1 | A | 87, -9.45 | 8, -0.28 | 3, 0.07 | 3, 0.06 |
| 192.8 | A | 80, -8.99 | 10, -0.35 | 4, 0.11 | 4, 0.09 |
| 194.9 | A | 85, -9.10 | 9, -0.31 | 5, 0.14 | 1, 0.01 |
| 197.0 | A | 85, -9.38 | 8, -0.26 | 6, 0.16 | 1, 0.02 |
| 198.3 | A | 92, -10.35 | 3, -0.09 | 1, 0.03 | 4, 0.08 |
| 200.4 | A | 92, -10.52 | 4, -0.15 | 3, 0.08 | 1, 0.01 |
| 201.7 | A | 88, -10.08 | 5, -0.20 | 2, 0.05 | 4, 0.08 |
| 204.3 | A | 90, -10.46 | 5, -0.17 | 3, 0.07 | 2, 0.04 |
| 205.9 | A | 91, -10.62 | 5, -0.19 | 3, 0.07 | 1, 0.03 |
| 209.9 | A | 92, -11.04 | 4, -0.15 | 1, 0.03 | 3, 0.06 |
| 210.7 | A | 91, -10.90 | 4, -0.16 | 3, 0.09 | 1, 0.03 |
| 211.7 | A | 93, -11.26 | 5, -0.18 | 1, 0.03 | 1, 0.01 |
| 212.6 | A | 93, -11.21 | 3, -0.13 | 2, 0.06 | 1, 0.03 |
| 215.0 | A | 91, -11.16 | 4, -0.17 | 2, 0.05 | 2, 0.05 |
| 218.2 | A | 93, -11.61 | 2, -0.10 | 3, 0.09 | 1, 0.02 |
| 225.6 | A | 93, -11.96 | 4, -0.17 | 2, 0.04 | 1, 0.02 |
| 227.2 | A | 93, -12.03 | 3, -0.14 | 2, 0.05 | 1, 0.03 |
| 228.1 | A | 93, -12.17 | 3, -0.14 | 3, 0.08 | 1, 0.02 |
| 228.7 | A | 94, -12.11 | 3, -0.12 | 2, 0.06 | 1, 0.02 |
| 233.3 | A | 95, -12.66 | 2, -0.08 | 1, 0.03 | 2, 0.04 |
| 350.4 | A | 91, -18.15 | 9, -0.59 | 0, 0.00 | 0, 0.00 |
| 354.2 | A | 90, -18.19 | 10, -0.63 | 0, 0.01 | 0, 0.00 |
| 359.2 | A | 90, -18.56 | 9, -0.61 | 0, 0.00 | 0, 0.01 |
| 362.1 | A | 90, -18.64 | 10, -0.63 | 0, 0.01 | 0, 0.00 |
| 364.5 | A | 90, -18.77 | 10, -0.64 | 0, 0.01 | 0, 0.00 |
| 366.7 | A | 90, -18.82 | 10, -0.67 | 0, 0.01 | 0, 0.00 |
| 369.2 | A | 91, -19.25 | 8, -0.56 | 0, 0.01 | 0, 0.01 |
| 370.6 | A | 91, -19.20 | 9, -0.61 | 0, 0.01 | 0, 0.00 |
| 373.1 | A | 91, -19.36 | 9, -0.60 | 0, 0.01 | 0, 0.01 |
| 376.5 | A | 91, -19.62 | 8, -0.58 | 0, 0.01 | 0, 0.01 |
| 378.8 | A | 91, -19.73 | 9, -0.59 | 0, 0.01 | 0, 0.01 |
| 379.5 | A | 91, -19.73 | 9, -0.61 | 0, 0.01 | 0, 0.00 |
| 381.6 | A | 91, -19.91 | 8, -0.59 | 0, 0.01 | 0, 0.01 |
| 382.1 | A | 91, -19.90 | 9, -0.59 | 0, 0.01 | 0, 0.01 |
| 383.9 | A | 91, -20.04 | 9, -0.59 | 0, 0.01 | 0, 0.00 |
| 386.3 | A | 91, -20.17 | 8, -0.59 | 0, 0.00 | 0, 0.00 |
| 388.7 | A | 91, -20.15 | 9, -0.65 | 0, 0.01 | 0, 0.00 |
| 389.9 | A | 91, -20.33 | 9, -0.61 | 0, 0.01 | 0, 0.00 |
| 391.7 | A | 92, -20.58 | 8, -0.55 | 0, 0.01 | 0, 0.00 |
| 394.0 | A | 92, -20.74 | 7, -0.53 | 0, 0.01 | 0, 0.01 |
| 398.2 | A | 91, -20.73 | 9, -0.63 | 0, 0.00 | 0, 0.00 |
| 401.5 | A | 92, -21.22 | 7, -0.53 | 0, 0.01 | 0, 0.00 |
| 405.6 | A | 93, -21.65 | 6, -0.48 | 0, 0.00 | 0, 0.00 |
| 410.6 | A | 92, -21.74 | 7, -0.54 | 0, 0.01 | 0, 0.01 |
| 432.7 | A | 74, -18.32 | 26, -2.01 | 0, 0.00 | 0, 0.00 |
| 440.1 | A | 78, -19.60 | 22, -1.72 | 0, 0.00 | 0, 0.00 |
| 442.4 | A | 79, -19.85 | 21, -1.70 | 0, 0.00 | 0, 0.00 |
| 443.3 | A | 78, -19.77 | 21, -1.68 | 0, 0.01 | 0, 0.01 |
| 445.2 | A | 78, -19.80 | 22, -1.75 | 0, 0.01 | 0, 0.00 |
| 446.9 | A | 80, -20.26 | 20, -1.63 | 0, 0.01 | 0, 0.00 |
| 447.8 | A | 79, -20.00 | 21, -1.71 | 0, 0.01 | 0, 0.01 |
| 451.9 | A | 80, -20.72 | 19, -1.55 | 0, 0.01 | 0, 0.01 |
| 453.8 | A | 81, -20.87 | 19, -1.54 | 0, 0.01 | 0, 0.01 |
| 455.2 | A | 81, -20.98 | 19, -1.53 | 0, 0.01 | 0, 0.01 |
| 458.7 | A | 81, -21.29 | 18, -1.50 | 0, 0.01 | 0, 0.01 |
| 472.9 | A | 84, -22.63 | 15, -1.32 | 0, 0.01 | 0, 0.01 |
| 690.3 | A | 80, -31.54 | 19, -2.42 | 0, 0.00 | 0, 0.00 |
| 700.0 | A | 81, -32.08 | 19, -2.42 | 0, 0.00 | 0, 0.00 |
| 710.5 | A | 81, -32.59 | 19, -2.45 | 0, 0.00 | 0, 0.00 |
| 714.8 | A | 81, -32.77 | 19, -2.47 | 0, 0.00 | 0, 0.00 |
| 717.1 | A | 81, -32.98 | 19, -2.45 | 0, 0.00 | 0, 0.00 |
| 718.6 | A | 81, -32.85 | 19, -2.51 | 0, 0.00 | 0, 0.00 |
| 720.4 | A | 81, -33.21 | 19, -2.43 | 0, 0.00 | 0, 0.00 |
| 723.2 | A | 81, -33.21 | 19, -2.48 | 0, 0.00 | 0, 0.00 |
| 725.2 | A | 81, -33.27 | 19, -2.50 | 0, 0.00 | 0, 0.00 |
| 727.6 | A | 81, -33.63 | 19, -2.43 | 0, 0.00 | 0, 0.00 |
| 729.6 | A | 81, -33.55 | 19, -2.48 | 0, 0.00 | 0, 0.00 |
| 731.4 | A | 81, -33.53 | 19, -2.52 | 0, 0.00 | 0, 0.00 |
| 734.1 | A | 82, -34.06 | 18, -2.41 | 0, 0.00 | 0, 0.00 |
| 737.7 | A | 81, -34.11 | 19, -2.46 | 0, 0.00 | 0, 0.00 |
| 740.7 | A | 81, -34.10 | 19, -2.51 | 0, 0.00 | 0, 0.00 |
| 744.2 | A | 82, -34.47 | 18, -2.46 | 0, 0.00 | 0, 0.00 |
| 746.4 | A | 81, -34.52 | 18, -2.48 | 0, 0.00 | 0, 0.00 |
| 752.2 | A | 82, -34.89 | 18, -2.47 | 0, 0.01 | 0, 0.00 |
| 753.0 | A | 82, -35.09 | 18, -2.42 | 0, 0.01 | 0, 0.01 |
| 759.8 | A | 82, -35.60 | 18, -2.40 | 0, 0.00 | 0, 0.01 |
| 762.8 | A | 82, -35.51 | 18, -2.48 | 0, 0.00 | 0, 0.00 |
| 768.0 | A | 83, -36.50 | 16, -2.28 | 0, 0.00 | 0, 0.00 |
| 773.6 | A | 83, -36.76 | 16, -2.30 | 0, 0.00 | 0, 0.00 |
| 780.6 | A | 83, -36.78 | 17, -2.44 | 0, 0.00 | 0, 0.00 |
| 791.1 | A | 88, -39.60 | 12, -1.69 | 0, 0.00 | 0, 0.00 |
| 795.5 | A | 89, -40.19 | 11, -1.59 | 0, 0.00 | 0, 0.00 |
| 798.7 | A | 88, -39.89 | 12, -1.74 | 0, 0.00 | 0, 0.00 |
| 800.0 | A | 88, -39.95 | 12, -1.74 | 0, 0.00 | 0, 0.00 |
| 803.2 | A | 89, -40.44 | 11, -1.65 | 0, 0.00 | 0, 0.00 |
| 803.8 | A | 88, -40.27 | 12, -1.72 | 0, 0.00 | 0, 0.00 |
| 805.5 | A | 88, -40.34 | 12, -1.71 | 0, 0.00 | 0, 0.00 |
| 807.0 | A | 89, -40.57 | 11, -1.65 | 0, 0.00 | 0, 0.00 |
| 807.3 | A | 88, -40.46 | 12, -1.69 | 0, 0.00 | 0, 0.00 |
| 808.2 | A | 88, -40.47 | 12, -1.74 | 0, 0.00 | 0, 0.00 |
| 809.4 | A | 88, -40.29 | 12, -1.75 | 0, 0.00 | 0, 0.00 |
| 813.5 | A | 89, -40.94 | 11, -1.66 | 0, 0.00 | 0, 0.00 |

For a small change of mass, or a mode that the element dominates, and unless the mode mixes with a near one of its own symmetry, a shift is close to ω[√(1 − s(1 − m/m′)) − 1], where m and m′ are the two masses and s is the element's share of the kinetic energy. That is exact for a diatomic molecule, and for any mode to first order in the change of mass. For the mode at 813 cm⁻¹ (A) with ¹⁸O that is 813.5 × [√(1 − 0.886 × 0.1111) − 1] = -41.07 cm⁻¹, against -40.94 from the whole matrix. The shifts are harmonic, and leave out the change of volume and the disorder of a mixture of isotopes.

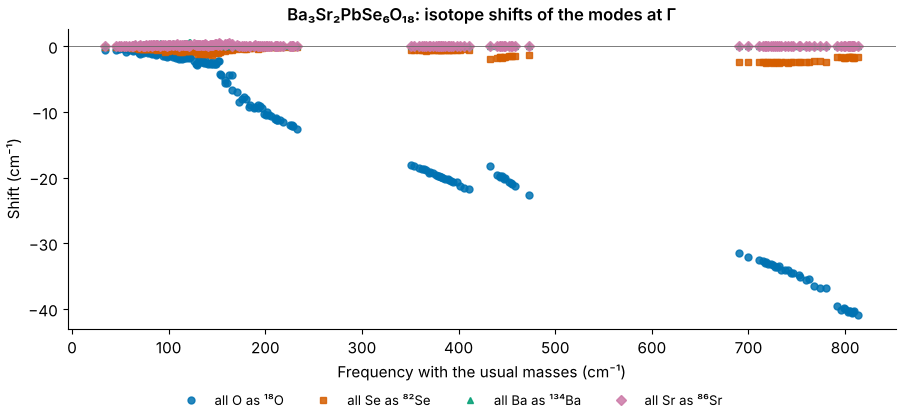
How far each real mode at Γ of ordering F1-209 (P1) moves when all atoms of one element are given another isotope's mass.
